# Isotope shifts of the vibrations: Sr6Eu3Mn2CoCl24, polymorph S943

The nominal charges in Sr6Eu3Mn2CoCl24 are Sr +2, Eu +2, Mn +2, Co +2 and Cl -1.

The modes are from r²SCAN+rVV10 with a Hubbard U of 4.06 eV on Co, 2.63 eV on Eu and 2.85 eV on Mn, in our DFT code. The log of the vibrations tells of the spins and the U.

Changing an isotope changes the masses and leaves the force constants alone, so the shifts show which atoms each line belongs to. The dynamical matrix was built again from the force constants that were calculated for the vibrations at Γ, with each of the elements below in turn given another mass, and modes were paired by the overlap of their eigenvectors. A star marks a pair whose squared overlap is under 0.7, where the new mass mixes neighbouring modes and the shift means little. The masses are physical constants.

| Element | Usual mass (amu) | Substituted mass (amu) |
| --- | --- | --- |
| Cl | 35.450 | 36.966 |
| Sr | 87.620 | 85.909 |

| cm⁻¹ | Symmetry | Cl's share (%), and shift with ³⁷Cl (cm⁻¹) | Sr's share (%), and shift with ⁸⁶Sr (cm⁻¹) |
| --- | --- | --- | --- |
| 24.2 | A | 38, -0.19 | 10, 0.02 |
| 33.6 | A | 36, -0.25 | 16, 0.05 |
| 45.5 | A | 30, -0.29 | 19, 0.08 |
| 47.5 | A | 20, -0.21 | 16, 0.07 |
| 50.4 | A | 33, -0.35 | 44, 0.22 |
| 52.7 | A | 24, -0.26 | 45, 0.23 |
| 54.1 | A | 29, -0.33 | 40, 0.21 |
| 54.5 | A | 29, -0.34 | 47, 0.25 |
| 56.5 | A | 26, -0.31 | 31, 0.18 |
| 58.5 | A | 29, -0.36 | 28, 0.16 |
| 62.9 | A | 45, -0.60 | 21, 0.13 |
| 63.7 | A | 22, -0.30 | 44, 0.27 |
| 67.9 | A | 38, -0.58 | 29, 0.19 |
| 68.4 | A | 29, -0.40 | 30, 0.20 |
| 70.3 | A | 39, -0.57 | 40, 0.27 |
| 71.7 | A | 31, -0.47 | 30, 0.21 |
| 73.3 | A | 29, -0.46 | 57, 0.41 |
| 77.0 | A | 47, -0.78 | 30, 0.23 |
| 79.0 | A | 29, -0.48 | 43, 0.33 |
| 80.1 | A | 50, -0.86 | 20, 0.16 |
| 81.1 | A | 45, -0.76 | 44, 0.36 |
| 84.4 | A | 42, -0.74 | 30, 0.25 |
| 87.0 | A | 52, -0.95 | 26, 0.23 |
| 87.9 | A | 54, -1.00 | 25, 0.22 |
| 90.0 | A | 55, -1.03 | 18, 0.16 |
| 94.6 | A | 60, -1.21 | 34, 0.31 |
| 96.5 | A | 63, -1.27 | 17, 0.16 |
| 97.6 | A | 55, -1.12 | 21, 0.20 |
| 101.7 | A | 72, -1.56 | 8, 0.08 |
| 103.2 | A | 65, -1.43 | 13, 0.12 |
| 104.2 | A | 54, -1.18 | 27, 0.28 |
| 105.7 | A | 75, -1.62 | 17, 0.19 |
| 107.4 | A | 63, -1.42 | 24, 0.25 |
| 108.2 | A | 57, -1.31 | 20, 0.21 |
| 108.8 | A | 69, -1.58 | 13, 0.14 |
| 111.1 | A | 65, -1.48 | 19, 0.21 |
| 112.9 | A | 56, -1.19* | 28, 0.30 |
| 113.4 | A | 82, -2.06* | 10, 0.12 |
| 117.5 | A | 53, -1.31 | 17, 0.20 |
| 118.7 | A | 72, -1.79 | 14, 0.16 |
| 119.9 | A | 61, -1.22* | 15, 0.16 |
| 120.1 | A | 80, -2.33* | 7, 0.10 |
| 121.2 | A | 66, -1.67 | 21, 0.25 |
| 123.3 | A | 67, -1.80 | 22, 0.26 |
| 123.9 | A | 65, -1.60 | 11, 0.14 |
| 126.5 | A | 70, -1.79 | 18, 0.24 |
| 127.9 | A | 68, -1.78 | 20, 0.26 |
| 129.9 | A | 76, -2.04 | 16, 0.21 |
| 134.8 | A | 63, -1.91 | 31, 0.38 |
| 136.5 | A | 72, -1.89 | 19, 0.28 |
| 137.9 | A | 61, -1.75 | 29, 0.40 |
| 140.7 | A | 70, -2.07 | 18, 0.24 |
| 142.9 | A | 62, -1.85 | 29, 0.40 |
| 145.2 | A | 73, -2.18 | 18, 0.27 |
| 146.8 | A | 83, -2.49 | 12, 0.18 |
| 148.0 | A | 66, -2.01 | 19, 0.29 |
| 149.3 | A | 77, -2.38 | 14, 0.21 |
| 150.8 | A | 79, -2.46 | 15, 0.24 |
| 152.6 | A | 79, -2.52 | 13, 0.18 |
| 155.0 | A | 77, -2.46 | 12, 0.20 |
| 157.7 | A | 73, -2.43 | 22, 0.32 |
| 158.4 | A | 74, -2.38 | 17, 0.30 |
| 162.2 | A | 86, -2.90 | 11, 0.17 |
| 163.0 | A | 82, -2.72 | 12, 0.22 |
| 164.5 | A | 85, -2.84 | 7, 0.12 |
| 166.0 | A | 92, -3.14 | 4, 0.07 |
| 169.4 | A | 88, -3.11 | 7, 0.11 |
| 171.6 | A | 87, -3.08 | 8, 0.15 |
| 173.4 | A | 84, -3.03 | 11, 0.19 |
| 176.3 | A | 89, -3.24 | 7, 0.12 |
| 176.5 | A | 85, -3.08 | 6, 0.11 |
| 177.6 | A | 89, -3.26 | 5, 0.10 |
| 180.9 | A | 86, -3.21 | 12, 0.21 |
| 181.5 | A | 82, -3.07 | 12, 0.23 |
| 184.9 | A | 89, -3.39 | 7, 0.12 |
| 185.6 | A | 86, -3.30 | 6, 0.12 |
| 189.9 | A | 92, -3.60 | 5, 0.09 |
| 192.3 | A | 88, -3.49 | 6, 0.11 |
| 194.9 | A | 93, -3.75 | 5, 0.10 |
| 197.5 | A | 94, -3.82 | 5, 0.09 |
| 199.2 | A | 85, -3.48 | 6, 0.12 |
| 200.9 | A | 93, -3.87 | 3, 0.05 |
| 203.5 | A | 88, -3.70 | 8, 0.17 |
| 205.0 | A | 92, -3.92 | 4, 0.08 |
| 207.5 | A | 90, -3.87 | 6, 0.13 |
| 211.9 | A | 86, -3.78 | 12, 0.25 |
| 214.6 | A | 88, -3.91 | 8, 0.17 |
| 216.6 | A | 91, -4.07 | 8, 0.17 |
| 218.0 | A | 85, -3.84 | 7, 0.15 |
| 220.9 | A | 90, -4.15 | 6, 0.12 |
| 221.4 | A | 93, -4.17 | 5, 0.12 |
| 224.8 | A | 85, -3.93 | 5, 0.12 |
| 226.2 | A | 89, -4.17 | 6, 0.13 |
| 231.5 | A | 84, -4.04 | 8, 0.18 |
| 233.0 | A | 86, -4.14 | 5, 0.13 |
| 237.5 | A | 78, -3.85 | 4, 0.10 |
| 238.5 | A | 79, -3.88 | 2, 0.05 |
| 243.6 | A | 82, -4.21 | 5, 0.11 |
| 245.8 | A | 71, -3.45 | 5, 0.13 |
| 259.9 | A | 69, -3.74 | 1, 0.04 |
| 269.8 | A | 70, -3.88 | 2, 0.04 |
| 271.0 | A | 62, -3.45 | 1, 0.02 |
| 277.7 | A | 66, -3.62 | 1, 0.02 |
| 285.6 | A | 94, -5.55 | 0, 0.00 |
| 338.9 | A | 79, -5.55 | 0, 0.00 |

For a small change of mass, or a mode that the element dominates, and unless the mode mixes with a near one of its own symmetry, a shift is close to ω[√(1 − s(1 − m/m′)) − 1], where m and m′ are the two masses and s is the element's share of the kinetic energy. That is exact for a diatomic molecule, and for any mode to first order in the change of mass. For the mode at 339 cm⁻¹ (A) with ³⁷Cl that is 338.9 × [√(1 − 0.795 × 0.0410) − 1] = -5.57 cm⁻¹, against -5.55 from the whole matrix. The shifts are harmonic, and leave out the change of volume and the disorder of a mixture of isotopes.

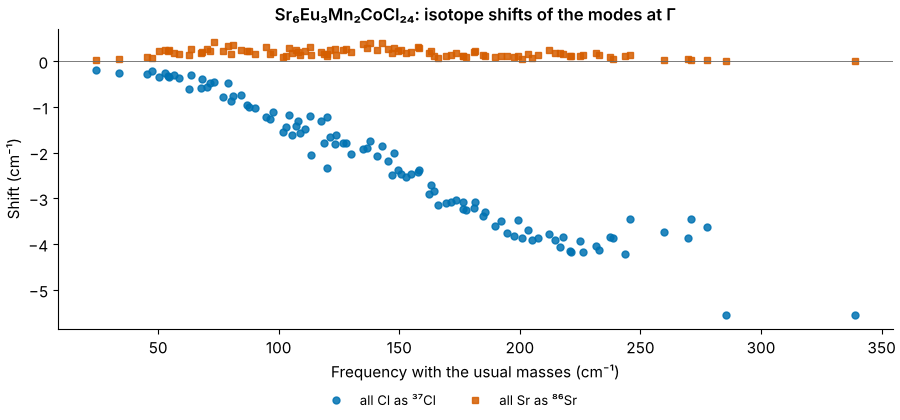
How far each real mode at Γ of polymorph S943 of Sr6Eu3Mn2CoCl24 moves when all atoms of one element are given another isotope's mass.
